# Thermoelectric transport: Zn3BP3O12, polymorph S13

The bands are VASP's, in r²SCAN, with a Hubbard U where the polymorph has one.

The nominal charges in Zn3BP3O12 are Zn +2, B +3, P +5 and O -2.

## Thermoelectric transport in Zn3BP3O12 (S13)

The values are those of state S13, which stands for the polymorph. The bands, and any rates of scattering, are those of the calculation of the carriers.

### From the bands alone

The Seebeck coefficient S is the mean entropy that a carrier takes with it, over its charge. It depends on how the time between collisions changes with energy, and not on its size, so with few carriers, all of one kind, the bands nearly settle it. Rigid bands are filled to each doping. Two simple models show how much it hangs on the scattering: one time for all carriers, and a rate in proportion to the density of states, as sound waves give. σ/τ is the conductivity for each second of that one time. A mean S is tr(σS)/tr σ, in which each direction counts by its conductivity, so off-diagonal terms can put it outside the three entries shown. The second model's rate can turn the sign of S, which is that model's doing and no prediction. Where heat excites about as many carriers as the doping gives, electrons and holes cancel in S, which then hangs on the gap and on the ratio of their times.

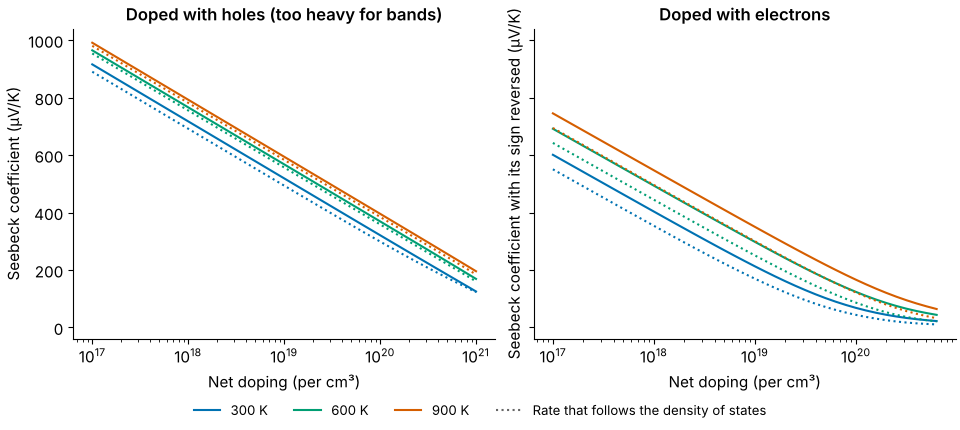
The Seebeck coefficient of Zn3BP3O12 (S13) from its bands alone, for grains side by side. Solid lines give every carrier the same time between collisions, and dotted ones a rate of scattering in proportion to the density of states. Where the carriers are too heavy for bands, the values are only formal.

With holes, which are too heavy for band transport, so that these are formal values, BoltzTraP2's sums give the following, with S in μV/K:

| T (K) | Net doping per cm³ | Fermi level into the band (eV) | S xx | S yy | S zz | Mean S | Mean S in the second model | σ/τ (S/(m s)) |
| --- | --- | --- | --- | --- | --- | --- | --- | --- |
| 300 | 10¹⁷ | −0.218 | +923 | +923 | +883 | +916 | +890 | 8.34×10¹⁴ |
| 300 | 3×10¹⁷ | −0.189 | +829 | +828 | +788 | +821 | +796 | 2.50×10¹⁵ |
| 300 | 10¹⁸ | −0.158 | +725 | +724 | +684 | +717 | +692 | 8.34×10¹⁵ |
| 300 | 3×10¹⁸ | −0.130 | +630 | +630 | +590 | +623 | +597 | 2.50×10¹⁶ |
| 300 | 10¹⁹ | −0.099 | +527 | +526 | +486 | +519 | +494 | 8.33×10¹⁶ |
| 300 | 3×10¹⁹ | −0.070 | +432 | +432 | +391 | +425 | +400 | 2.49×10¹⁷ |
| 300 | 10²⁰ | −0.037 | +328 | +329 | +288 | +321 | +299 | 8.25×10¹⁷ |
| 300 | 3×10²⁰ | −0.005 | +234 | +236 | +194 | +227 | +211 | 2.42×10¹⁸ |
| 300 | 10²¹ | +0.040 | +130 | +134 | +97 | +125 | +123 | 7.50×10¹⁸ |
| 600 | 10¹⁷ | −0.484 | +961 | +974 | +953 | +965 | +954 | 6.59×10¹⁴ |
| 600 | 3×10¹⁷ | −0.427 | +867 | +879 | +858 | +870 | +859 | 1.98×10¹⁵ |
| 600 | 10¹⁸ | −0.365 | +763 | +776 | +754 | +766 | +755 | 6.58×10¹⁵ |
| 600 | 3×10¹⁸ | −0.308 | +668 | +681 | +659 | +672 | +661 | 1.97×10¹⁶ |
| 600 | 10¹⁹ | −0.246 | +564 | +577 | +556 | +568 | +557 | 6.58×10¹⁶ |
| 600 | 3×10¹⁹ | −0.189 | +470 | +482 | +461 | +473 | +462 | 1.97×10¹⁷ |
| 600 | 10²⁰ | −0.125 | +365 | +379 | +358 | +369 | +359 | 6.53×10¹⁷ |
| 600 | 3×10²⁰ | −0.065 | +270 | +284 | +265 | +274 | +264 | 1.92×10¹⁸ |
| 600 | 10²¹ | +0.010 | +162 | +179 | +166 | +169 | +160 | 5.99×10¹⁸ |
| 900 | 10¹⁷ | −0.766 | +982 | +1002 | +998 | +991 | +980 | 5.27×10¹⁴ |
| 900 | 3×10¹⁷ | −0.681 | +887 | +907 | +903 | +897 | +886 | 1.58×10¹⁵ |
| 900 | 10¹⁸ | −0.588 | +784 | +804 | +799 | +793 | +782 | 5.27×10¹⁵ |
| 900 | 3×10¹⁸ | −0.503 | +689 | +709 | +705 | +698 | +687 | 1.58×10¹⁶ |
| 900 | 10¹⁹ | −0.409 | +585 | +605 | +601 | +594 | +584 | 5.27×10¹⁶ |
| 900 | 3×10¹⁹ | −0.324 | +491 | +511 | +506 | +500 | +489 | 1.58×10¹⁷ |
| 900 | 10²⁰ | −0.229 | +386 | +407 | +403 | +396 | +385 | 5.23×10¹⁷ |
| 900 | 3×10²⁰ | −0.141 | +291 | +312 | +309 | +301 | +290 | 1.54×10¹⁸ |
| 900 | 10²¹ | −0.035 | +184 | +207 | +209 | +196 | +185 | 4.83×10¹⁸ |

With four different tenths of the k-points left out of the fit, the mean S at 300 K and 10¹⁹ holes per cm³ is +520.2, +518.1, +517.5 and +519.0.

With electrons, BoltzTraP2's sums give the following, with S in μV/K:

| T (K) | Net doping per cm³ | Fermi level into the band (eV) | S xx | S yy | S zz | Mean S | Mean S in the second model | σ/τ (S/(m s)) |
| --- | --- | --- | --- | --- | --- | --- | --- | --- |
| 300 | 10¹⁷ | −0.116 | −601 | −601 | −601 | −601 | −551 | 5.57×10¹⁵ |
| 300 | 3×10¹⁷ | −0.087 | −507 | −507 | −507 | −507 | −456 | 1.67×10¹⁶ |
| 300 | 10¹⁸ | −0.055 | −404 | −403 | −404 | −404 | −354 | 5.57×10¹⁶ |
| 300 | 3×10¹⁸ | −0.025 | −311 | −311 | −311 | −311 | −263 | 1.67×10¹⁷ |
| 300 | 10¹⁹ | +0.013 | −213 | −213 | −213 | −213 | −170 | 5.54×10¹⁷ |
| 300 | 3×10¹⁹ | +0.061 | −133 | −133 | −134 | −133 | −98 | 1.65×10¹⁸ |
| 300 | 10²⁰ | +0.150 | −68 | −68 | −68 | −68 | −44 | 5.32×10¹⁸ |
| 300 | 3×10²⁰ | +0.307 | −35 | −34 | −34 | −34 | −18 | 1.48×10¹⁹ |
| 600 | 10¹⁷ | −0.286 | −692 | −691 | −692 | −692 | −643 | 5.41×10¹⁵ |
| 600 | 3×10¹⁷ | −0.230 | −597 | −597 | −597 | −597 | −548 | 1.62×10¹⁶ |
| 600 | 10¹⁸ | −0.167 | −494 | −493 | −494 | −494 | −445 | 5.41×10¹⁶ |
| 600 | 3×10¹⁸ | −0.109 | −400 | −399 | −400 | −400 | −351 | 1.62×10¹⁷ |
| 600 | 10¹⁹ | −0.042 | −298 | −298 | −298 | −298 | −251 | 5.39×10¹⁷ |
| 600 | 3×10¹⁹ | +0.029 | −210 | −209 | −209 | −209 | −165 | 1.60×10¹⁸ |
| 600 | 10²⁰ | +0.135 | −124 | −124 | −124 | −124 | −86 | 5.21×10¹⁸ |
| 600 | 3×10²⁰ | +0.300 | −68 | −67 | −67 | −67 | −38 | 1.46×10¹⁹ |
| 900 | 10¹⁷ | −0.479 | −746 | −745 | −745 | −745 | −694 | 5.25×10¹⁵ |
| 900 | 3×10¹⁷ | −0.393 | −651 | −650 | −651 | −651 | −600 | 1.57×10¹⁶ |
| 900 | 10¹⁸ | −0.300 | −548 | −547 | −547 | −547 | −496 | 5.24×10¹⁶ |
| 900 | 3×10¹⁸ | −0.213 | −453 | −452 | −453 | −453 | −402 | 1.57×10¹⁷ |
| 900 | 10¹⁹ | −0.116 | −351 | −350 | −350 | −350 | −300 | 5.23×10¹⁷ |
| 900 | 3×10¹⁹ | −0.020 | −260 | −258 | −259 | −259 | −211 | 1.56×10¹⁸ |
| 900 | 10²⁰ | +0.109 | −167 | −166 | −166 | −166 | −122 | 5.08×10¹⁸ |
| 900 | 3×10²⁰ | +0.286 | −98 | −96 | −98 | −98 | −59 | 1.44×10¹⁹ |

With four different tenths of the k-points left out of the fit, the mean S at 300 K and 10¹⁹ electrons per cm³ is −212.8, −212.8, −212.9 and −212.9.

### Limits

The error bar on a Seebeck coefficient from the bands alone is its largest change when a tenth of the k-points is left out of the fit. That covers the sampling alone, and not the functional or the model. No power factor is given for holes. The holes' conductivity mass is over 3 electron masses, so they would go only about an atomic spacing between collisions, and band transport doesn't describe them. No power factor is given for electrons. It would need the static permittivity and the elastic constants of this cell from DFT. The holes are so heavy that they may hop, and the Seebeck coefficient of a band then doesn't apply. The bands are taken as rigid, and as they are at 0 K. Whether the crystal can be doped so far, or survives these temperatures, isn't decided here.
